# The statistical mechanics of Np5Ge4F28

The nominal charges in Np5Ge4F28 are Np +4, Ge +2 and F -1. This works out the orderings within each of its polymorphs, which polymorph is lowest at each temperature, and whether it would split into other compounds. These energies come from the open learned potential PET-OMat (pet-omat-s v1.0.0), an open potential that learned PBE, not from DFT, and are for static structures at zero pressure. Heights are in meV per atom above the lowest state that the search found. A structure is given by its space group, its conventional cell in Å and degrees, and one atom of each site, with its Wyckoff position and fractional coordinates. Wave vectors and meshes refer to the primitive cell that was calculated, which isn't always the one printed. An atom's neighbours are those within 1.2 times the distance of its nearest, with each distance scaled by the two atoms' covalent radii, and any within the sum of those radii.

## Exchanges

The energy in eV to exchange two atoms and relax, from the cheapest to the dearest exchange tried:
In S1, in a cell of 37 atoms: Ge with Np, 0.54 to 1.24.
In S3, in a cell of 37 atoms: Ge with Np, 0.53 to 1.59.
In S4, in a cell of 37 atoms: Ge with Np, 0.95 to 1.57.
In S9, in a cell of 37 atoms: Ge with Np, 0.77 to 1.75.
In S10, in a cell of 37 atoms: Ge with Np, 0.36 to 1.98.
In S13, in a cell of 37 atoms: Ge with Np, 0.47 to 1.92.

## Framework F1

Framework F1 was taken from state S1. In its cell of 37 atoms, Ge and Np share sites, which gives 126 arrangements. With the shared sites taken as alike it has space group P1, and 1 symmetry operations map the cell on itself. Symmetry leaves 126 distinct ones, and all were relaxed. In 81 the atoms left the framework as they relaxed.

At 300 K, kT = 0.02585 eV. For F1, the 10 largest terms g exp(−ΔE/kT), with ΔE in eV for the cell of 37 atoms above its lowest ordering, and g the number of arrangements that an ordering stands for:
1 × exp(−0.0000/0.02585) = 1
1 × exp(−0.2892/0.02585) = 1.384e-05
1 × exp(−0.3870/0.02585) = 3.15e-07
1 × exp(−0.4595/0.02585) = 1.908e-08
1 × exp(−0.4958/0.02585) = 4.681e-09
1 × exp(−0.5276/0.02585) = 1.371e-09
1 × exp(−0.5443/0.02585) = 7.189e-10
1 × exp(−0.5641/0.02585) = 3.343e-10
1 × exp(−0.6135/0.02585) = 4.947e-11
1 × exp(−0.6361/0.02585) = 2.057e-11
The other 116 orderings add 1.17e-11.
Z = 1, so F = −kT ln Z = 0.0000 eV for the cell, or 0.00 meV/atom. The mean ΔE is 0.0000 eV, so S = ln Z + ⟨ΔE⟩/kT = 0.000 + 0.000 = 0.000 k for the cell, against ln 126 = 4.836 k for a random arrangement.

At 900 K, kT = 0.07756 eV. For F1, the 10 largest terms g exp(−ΔE/kT), with ΔE in eV for the cell of 37 atoms above its lowest ordering, and g the number of arrangements that an ordering stands for:
1 × exp(−0.0000/0.07756) = 1
1 × exp(−0.2892/0.07756) = 0.02401
1 × exp(−0.3870/0.07756) = 0.006804
1 × exp(−0.4595/0.07756) = 0.002672
1 × exp(−0.4958/0.07756) = 0.001673
1 × exp(−0.5276/0.07756) = 0.001111
1 × exp(−0.5443/0.07756) = 0.0008958
1 × exp(−0.5641/0.07756) = 0.000694
1 × exp(−0.6135/0.07756) = 0.0003671
1 × exp(−0.6361/0.07756) = 0.000274
The other 116 orderings add 0.001072.
Z = 1.04, so F = −kT ln Z = -0.0030 eV for the cell, or -0.08 meV/atom. The mean ΔE is 0.0138 eV, so S = ln Z + ⟨ΔE⟩/kT = 0.039 + 0.177 = 0.216 k for the cell, against ln 126 = 4.836 k for a random arrangement.

For F1 against temperature: the mean energy and the free energy of the arrangements (meV/atom above the lowest state, without vibrations), their entropy and heat capacity (k per atom), the lowest ordering's share, and the Warren–Cowley parameters of nearest shared sites (Ge-Np), which are negative where unlike neighbours are commoner than by chance. Where the atoms' sizes differ much, that shell can miss the longer bonds, and since the parameters are normalised by the overall composition they can then pass their usual bounds. An ordering's symmetry copies count as arrangements here. A random arrangement's entropy is 0.131 k per atom.
100 K: E 0.0, F 0.0, S 0.000, C 0.000, lowest 100%, α -0.01
200 K: E 0.0, F 0.0, S 0.000, C 0.000, lowest 100%, α -0.01
300 K: E 0.0, F 0.0, S 0.000, C 0.000, lowest 100%, α -0.01
450 K: E 0.0, F 0.0, S 0.000, C 0.001, lowest 100%, α -0.01
600 K: E 0.0, F 0.0, S 0.001, C 0.005, lowest 100%, α -0.01
750 K: E +0.1, F 0.0, S 0.003, C 0.012, lowest 98%, α -0.01; 1.5% has left the framework
900 K: E +0.4, F -0.1, S 0.006, C 0.024, lowest 96%, α -0.02; 3.4% has left the framework
1050 K: E +0.8, F -0.2, S 0.011, C 0.038, lowest 93%, α -0.02; 6.2% has left the framework
1200 K: E +1.4, F -0.4, S 0.017, C 0.055, lowest 88%, α -0.02; 10% has left the framework
1500 K: E +3.2, F -1.0, S 0.032, C 0.085, lowest 75%, α -0.04; 18% has left the framework
1800 K: E +5.7, F -2.1, S 0.050, C 0.102, lowest 61%, α -0.05; 27% has left the framework

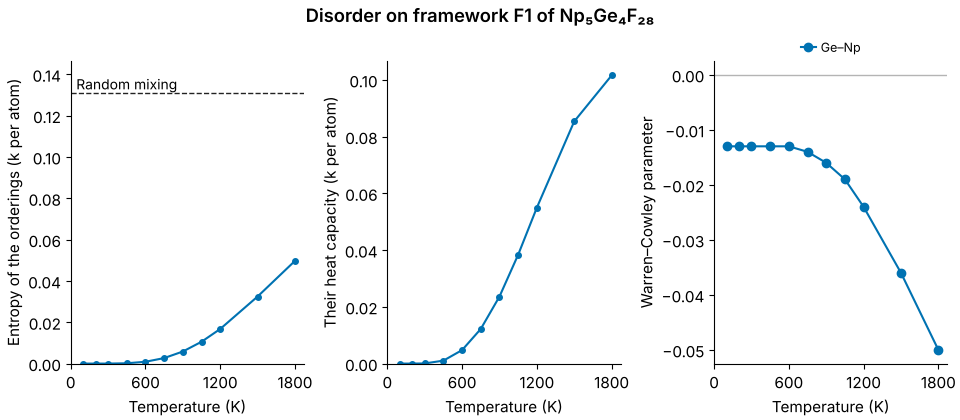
The orderings of framework F1 in equilibrium, without vibrations. Their entropy is 0.000 k per atom at 300 K and 0.006 at 900 K, against 0.131 for random mixing. A negative Warren–Cowley parameter means that unlike neighbours are commoner than by chance; up to 27% of the weight is on orderings that left the framework.

The lowest ordering of F1:
P1; a 8.389, b 8.601, c 10.708, α 68.6, β 67.7, γ 88.4
Np 0.570 0.447 0.054
Np 0.472 0.977 0.978
Np 0.123 0.644 0.936
Np 0.236 0.778 0.468
Np 0.986 0.131 0.955
Ge 0.055 0.257 0.302
Ge 0.446 0.304 0.495
Ge 0.613 0.861 0.614
Ge 0.795 0.412 0.621
F 0.486 0.853 0.447
F 0.996 0.706 0.476
F 0.122 0.665 0.713
F 0.331 0.887 0.225
F 0.615 0.427 0.516
F 0.619 0.896 0.789
F 0.244 0.800 0.022
F 0.619 0.097 0.521
F 0.366 0.537 0.954
F 0.460 0.208 0.045
F 0.523 0.696 0.072
F 0.763 0.257 0.066
F 0.155 0.015 0.465
F 0.324 0.539 0.463
F 0.648 0.208 0.765
F 0.024 0.490 0.181
F 0.034 0.905 0.887
F 0.364 0.829 0.727
F 0.703 0.511 0.824
F 0.839 0.590 0.999
F 0.287 0.353 0.252
F 0.961 0.308 0.475
F 0.580 0.381 0.288
F 0.721 0.994 0.004
F 0.284 0.126 0.883
F 0.101 0.375 0.948
F 0.976 0.997 0.160
F 0.992 0.282 0.746
Np has 6 to 8 F at 2.05–2.42 Å; Ge has 3 or 4 F at 1.90–2.27 Å.
Volume 17.85 Å³/atom. Energy 0.0 meV/atom.

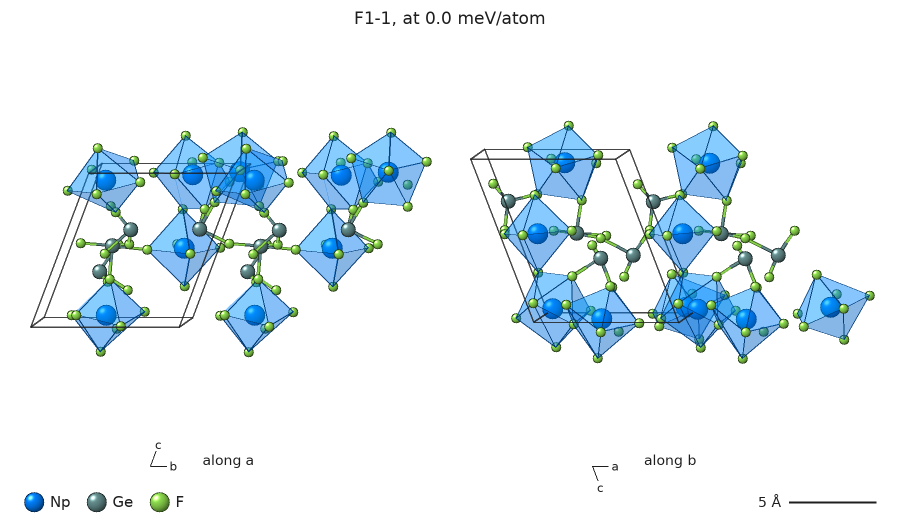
F1-1, at 0.0 meV/atom, seen along a (left) and along b (right), with its conventional cell outlined. Polyhedra are drawn round Np.

The special quasirandom structure of F1, relaxed:
P1; a 7.960, b 9.401, c 10.363, α 108.7, β 108.2, γ 92.9
Np 0.672 0.207 0.726
Np 0.499 0.350 0.355
Np 0.363 0.470 0.957
Np 0.563 0.949 0.992
Np 0.031 0.079 0.997
Ge 0.066 0.422 0.538
Ge 0.906 0.957 0.447
Ge 0.964 0.700 0.083
Ge 0.301 0.794 0.544
F 0.150 0.944 0.598
F 0.413 0.519 0.496
F 0.041 0.751 0.283
F 0.420 0.819 0.745
F 0.793 0.430 0.473
F 0.690 0.887 0.175
F 0.783 0.870 0.913
F 0.837 0.157 0.579
F 0.641 0.487 0.042
F 0.567 0.118 0.884
F 0.435 0.694 0.945
F 0.232 0.257 0.957
F 0.509 0.983 0.591
F 0.095 0.630 0.569
F 0.545 0.156 0.194
F 0.772 0.430 0.770
F 0.097 0.899 0.108
F 0.032 0.088 0.404
F 0.458 0.479 0.211
F 0.186 0.604 0.068
F 0.431 0.322 0.766
F 0.501 0.226 0.501
F 0.131 0.462 0.749
F 0.267 0.974 0.953
F 0.839 0.122 0.115
F 0.899 0.274 0.951
F 0.873 0.019 0.766
F 0.213 0.239 0.223
Np has 6 to 8 F at 2.06–2.48 Å (uncounted ones from 2.48); Ge has 3 F at 1.80–2.18 Å.
Volume 18.59 Å³/atom. Energy +29.9 meV/atom.

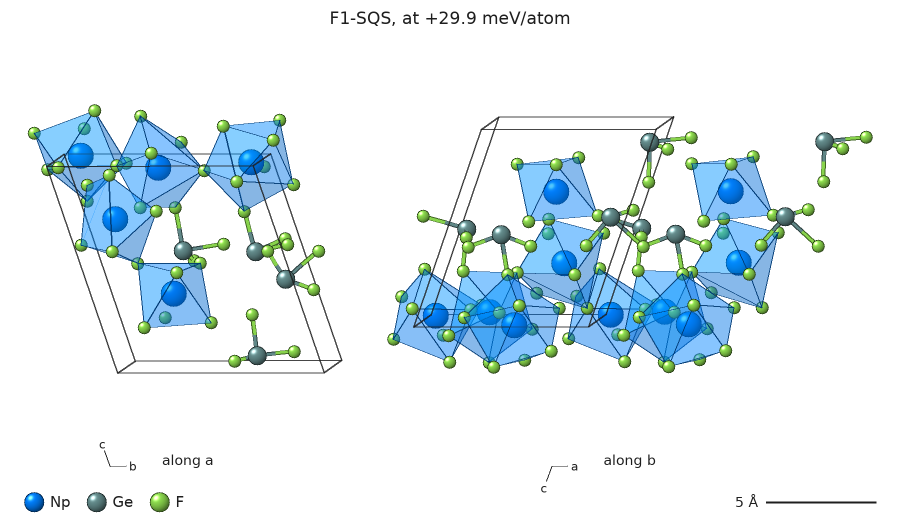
F1-SQS, at +29.9 meV/atom, seen along a (left) and along b (right), with its conventional cell outlined. Polyhedra are drawn round Np.

## Framework F2

Framework F2 was taken from state S10. In its cell of 37 atoms, Ge and Np share sites, which gives 126 arrangements. With the shared sites taken as alike it has space group P1, and 1 symmetry operations map the cell on itself. Symmetry leaves 126 distinct ones, and all were relaxed. In 105 the atoms left the framework as they relaxed.

At 300 K, kT = 0.02585 eV. For F2, the 10 largest terms g exp(−ΔE/kT), with ΔE in eV for the cell of 37 atoms above its lowest ordering, and g the number of arrangements that an ordering stands for:
1 × exp(−0.0000/0.02585) = 1
1 × exp(−0.2903/0.02585) = 1.326e-05
1 × exp(−0.4757/0.02585) = 1.018e-08
1 × exp(−0.4811/0.02585) = 8.262e-09
1 × exp(−0.5504/0.02585) = 5.661e-10
1 × exp(−0.6071/0.02585) = 6.328e-11
1 × exp(−0.6483/0.02585) = 1.287e-11
1 × exp(−0.6619/0.02585) = 7.587e-12
1 × exp(−0.6694/0.02585) = 5.674e-12
1 × exp(−0.6738/0.02585) = 4.792e-12
The other 116 orderings add 9.985e-12.
Z = 1, so F = −kT ln Z = 0.0000 eV for the cell, or 0.00 meV/atom. The mean ΔE is 0.0000 eV, so S = ln Z + ⟨ΔE⟩/kT = 0.000 + 0.000 = 0.000 k for the cell, against ln 126 = 4.836 k for a random arrangement.

At 900 K, kT = 0.07756 eV. For F2, the 10 largest terms g exp(−ΔE/kT), with ΔE in eV for the cell of 37 atoms above its lowest ordering, and g the number of arrangements that an ordering stands for:
1 × exp(−0.0000/0.07756) = 1
1 × exp(−0.2903/0.07756) = 0.02367
1 × exp(−0.4757/0.07756) = 0.002167
1 × exp(−0.4811/0.07756) = 0.002022
1 × exp(−0.5504/0.07756) = 0.0008272
1 × exp(−0.6071/0.07756) = 0.0003985
1 × exp(−0.6483/0.07756) = 0.0002343
1 × exp(−0.6619/0.07756) = 0.0001965
1 × exp(−0.6694/0.07756) = 0.0001784
1 × exp(−0.6738/0.07756) = 0.0001686
The other 116 orderings add 0.001002.
Z = 1.031, so F = −kT ln Z = -0.0024 eV for the cell, or -0.06 meV/atom. The mean ΔE is 0.0105 eV, so S = ln Z + ⟨ΔE⟩/kT = 0.030 + 0.136 = 0.166 k for the cell, against ln 126 = 4.836 k for a random arrangement.

For F2 against temperature: the mean energy and the free energy of the arrangements (meV/atom above the lowest state, without vibrations), their entropy and heat capacity (k per atom), the lowest ordering's share, and the Warren–Cowley parameters of nearest shared sites (Ge-Np), which are negative where unlike neighbours are commoner than by chance. Where the atoms' sizes differ much, that shell can miss the longer bonds, and since the parameters are normalised by the overall composition they can then pass their usual bounds. An ordering's symmetry copies count as arrangements here. A random arrangement's entropy is 0.131 k per atom.
100 K: E +2.2, F +2.2, S 0.000, C 0.000, lowest 100%, α 0.10
200 K: E +2.2, F +2.2, S 0.000, C 0.000, lowest 100%, α 0.10
300 K: E +2.2, F +2.2, S 0.000, C 0.000, lowest 100%, α 0.10
450 K: E +2.2, F +2.2, S 0.000, C 0.001, lowest 100%, α 0.10
600 K: E +2.2, F +2.2, S 0.001, C 0.004, lowest 100%, α 0.10
750 K: E +2.3, F +2.1, S 0.002, C 0.009, lowest 99%, α 0.10; 1.1% has left the framework
900 K: E +2.4, F +2.1, S 0.004, C 0.018, lowest 97%, α 0.10; 2.5% has left the framework
1050 K: E +2.8, F +2.0, S 0.008, C 0.031, lowest 94%, α 0.10; 4.5% has left the framework
1200 K: E +3.3, F +1.9, S 0.013, C 0.047, lowest 90%, α 0.09; 7.1% has left the framework
1500 K: E +4.9, F +1.4, S 0.028, C 0.081, lowest 80%, α 0.07; 14% has left the framework
1800 K: E +7.4, F +0.4, S 0.045, C 0.103, lowest 66%, α 0.04; 23% has left the framework

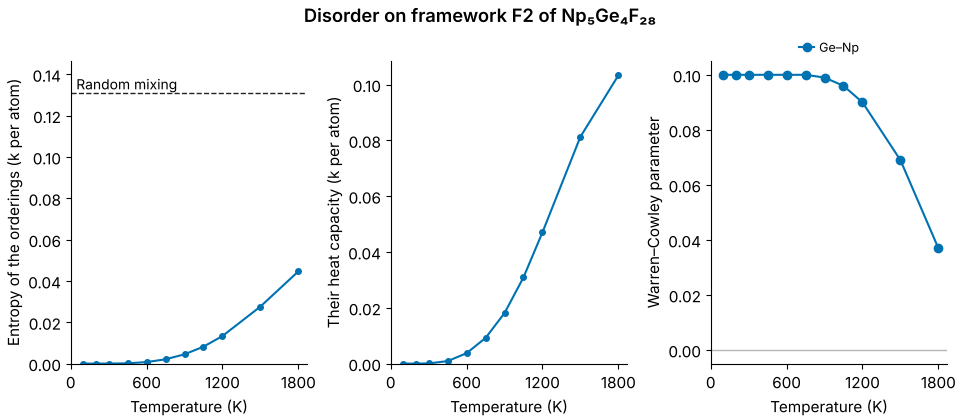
The orderings of framework F2 in equilibrium, without vibrations. Their entropy is 0.000 k per atom at 300 K and 0.004 at 900 K, against 0.131 for random mixing. A negative Warren–Cowley parameter means that unlike neighbours are commoner than by chance; up to 23% of the weight is on orderings that left the framework.

The lowest ordering of F2:
P1; a 8.496, b 8.600, c 8.972, α 93.6, β 96.9, γ 92.1
Np 0.300 0.935 0.028
Np 0.909 0.269 0.970
Np 0.808 0.769 0.077
Np 0.810 0.030 0.519
Np 0.352 0.994 0.532
Ge 0.293 0.488 0.795
Ge 0.130 0.518 0.351
Ge 0.739 0.542 0.654
Ge 0.521 0.399 0.179
F 0.278 0.688 0.891
F 0.431 0.149 0.090
F 0.314 0.991 0.788
F 0.271 0.572 0.219
F 0.810 0.021 0.993
F 0.457 0.445 0.966
F 0.809 0.796 0.567
F 0.798 0.260 0.461
F 0.838 0.941 0.280
F 0.927 0.133 0.745
F 0.954 0.540 0.686
F 0.656 0.603 0.193
F 0.601 0.035 0.664
F 0.562 0.990 0.389
F 0.728 0.359 0.790
F 0.543 0.844 0.054
F 0.119 0.112 0.016
F 0.084 0.008 0.518
F 0.268 0.942 0.273
F 0.034 0.341 0.207
F 0.051 0.816 0.021
F 0.141 0.385 0.899
F 0.348 0.754 0.542
F 0.352 0.233 0.522
F 0.715 0.694 0.834
F 0.707 0.301 0.111
F 0.894 0.529 0.010
F 0.981 0.668 0.279
Np has 7 or 8 F at 2.07–2.42 Å; Ge has 3 or 4 F at 1.82–2.32 Å.
Volume 17.54 Å³/atom. Energy +2.2 meV/atom.

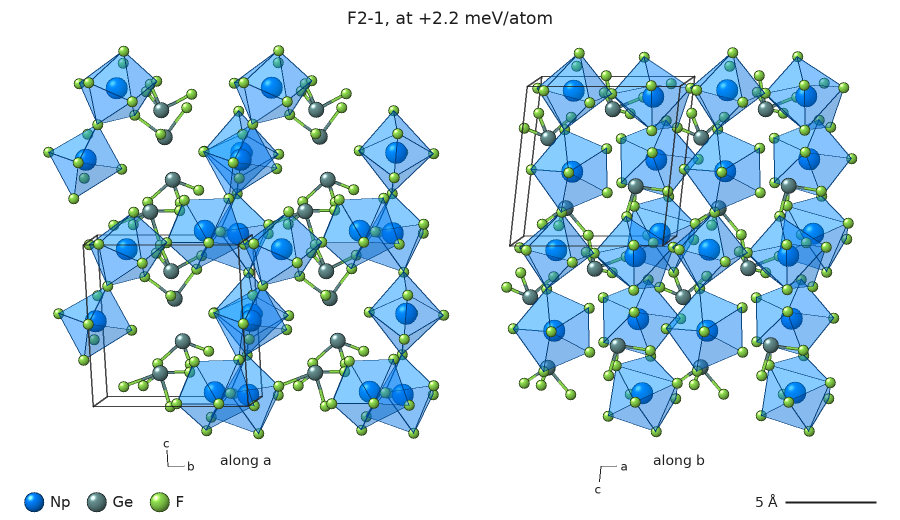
F2-1, at +2.2 meV/atom, seen along a (left) and along b (right), with its conventional cell outlined. Polyhedra are drawn round Np.

The special quasirandom structure of F2, relaxed:
P1; a 8.312, b 8.576, c 9.931, α 97.3, β 96.5, γ 92.0
Np 0.315 0.446 0.798
Np 0.142 0.525 0.364
Np 0.958 0.242 0.957
Np 0.768 0.007 0.547
Np 0.298 0.037 0.469
Ge 0.782 0.545 0.728
Ge 0.578 0.376 0.179
Ge 0.347 0.953 0.059
Ge 0.810 0.794 0.135
F 0.320 0.679 0.883
F 0.424 0.167 0.129
F 0.348 0.222 0.656
F 0.371 0.544 0.299
F 0.013 0.045 0.053
F 0.467 0.417 0.998
F 0.789 0.774 0.580
F 0.793 0.248 0.556
F 0.795 0.908 0.332
F 0.855 0.066 0.776
F 0.195 0.506 0.602
F 0.708 0.600 0.163
F 0.513 0.957 0.608
F 0.537 0.091 0.405
F 0.533 0.517 0.706
F 0.553 0.878 0.108
F 0.196 0.213 0.876
F 0.046 0.033 0.537
F 0.277 0.937 0.248
F 0.078 0.381 0.148
F 0.028 0.690 0.233
F 0.060 0.464 0.863
F 0.231 0.779 0.473
F 0.213 0.260 0.391
F 0.776 0.690 0.881
F 0.747 0.254 0.082
F 0.758 0.368 0.844
F 0.909 0.480 0.402
Np has 7 F at 2.04–2.45 Å; Ge has 3 or 4 F at 1.84–2.27 Å.
Volume 18.83 Å³/atom. Energy +24.4 meV/atom.

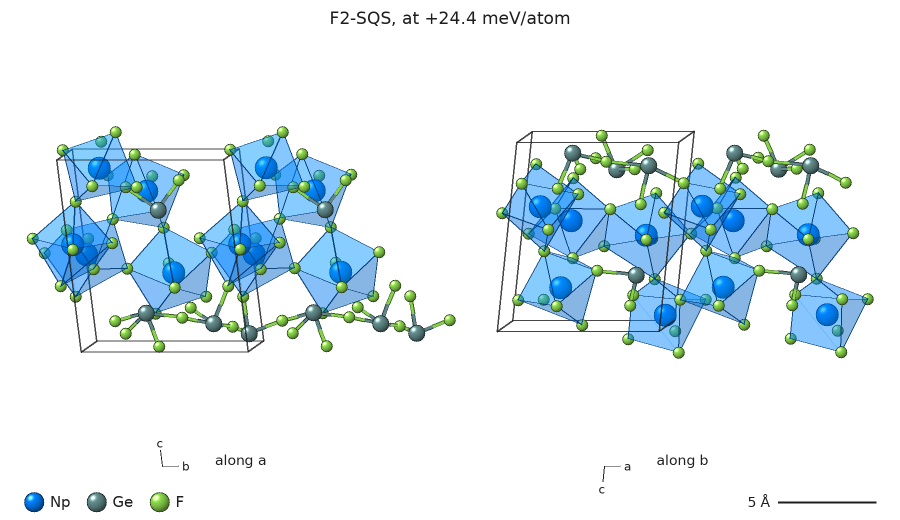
F2-SQS, at +24.4 meV/atom, seen along a (left) and along b (right), with its conventional cell outlined. Polyhedra are drawn round Np.

## Framework F3

Framework F3 was taken from state S13. In its cell of 37 atoms, Ge and Np share sites, which gives 126 arrangements. With the shared sites taken as alike it has space group P1, and 1 symmetry operations map the cell on itself. Symmetry leaves 126 distinct ones, and all were relaxed. In 115 the atoms left the framework as they relaxed.

At 300 K, kT = 0.02585 eV. For F3, the 10 largest terms g exp(−ΔE/kT), with ΔE in eV for the cell of 37 atoms above its lowest ordering, and g the number of arrangements that an ordering stands for:
1 × exp(−0.0000/0.02585) = 1
1 × exp(−0.0548/0.02585) = 0.1202
1 × exp(−0.3629/0.02585) = 8.01e-07
1 × exp(−0.4440/0.02585) = 3.471e-08
1 × exp(−0.5852/0.02585) = 1.474e-10
1 × exp(−0.6913/0.02585) = 2.439e-12
1 × exp(−0.7831/0.02585) = 6.979e-14
1 × exp(−0.7899/0.02585) = 5.371e-14
1 × exp(−0.7958/0.02585) = 4.272e-14
1 × exp(−0.8491/0.02585) = 5.439e-15
The other 116 orderings add 4.885e-15.
Z = 1.12, so F = −kT ln Z = -0.0029 eV for the cell, or -0.08 meV/atom. The mean ΔE is 0.0059 eV, so S = ln Z + ⟨ΔE⟩/kT = 0.114 + 0.227 = 0.341 k for the cell, against ln 126 = 4.836 k for a random arrangement.

At 900 K, kT = 0.07756 eV. For F3, the 10 largest terms g exp(−ΔE/kT), with ΔE in eV for the cell of 37 atoms above its lowest ordering, and g the number of arrangements that an ordering stands for:
1 × exp(−0.0000/0.07756) = 1
1 × exp(−0.0548/0.07756) = 0.4936
1 × exp(−0.3629/0.07756) = 0.009287
1 × exp(−0.4440/0.07756) = 0.003262
1 × exp(−0.5852/0.07756) = 0.0005283
1 × exp(−0.6913/0.07756) = 0.0001346
1 × exp(−0.7831/0.07756) = 4.117e-05
1 × exp(−0.7899/0.07756) = 3.773e-05
1 × exp(−0.7958/0.07756) = 3.496e-05
1 × exp(−0.8491/0.07756) = 1.759e-05
The other 116 orderings add 6.339e-05.
Z = 1.507, so F = −kT ln Z = -0.0318 eV for the cell, or -0.86 meV/atom. The mean ΔE is 0.0215 eV, so S = ln Z + ⟨ΔE⟩/kT = 0.410 + 0.277 = 0.687 k for the cell, against ln 126 = 4.836 k for a random arrangement.

For F3 against temperature: the mean energy and the free energy of the arrangements (meV/atom above the lowest state, without vibrations), their entropy and heat capacity (k per atom), the lowest ordering's share, and the Warren–Cowley parameters of nearest shared sites (Ge-Np), which are negative where unlike neighbours are commoner than by chance. Where the atoms' sizes differ much, that shell can miss the longer bonds, and since the parameters are normalised by the overall composition they can then pass their usual bounds. An ordering's symmetry copies count as arrangements here. A random arrangement's entropy is 0.131 k per atom.
100 K: E +2.6, F +2.6, S 0.000, C 0.002, lowest 100%, α -0.14
200 K: E +2.7, F +2.6, S 0.005, C 0.010, lowest 96%, α -0.14
300 K: E +2.8, F +2.5, S 0.009, C 0.012, lowest 89%, α -0.14
450 K: E +2.9, F +2.4, S 0.013, C 0.009, lowest 80%, α -0.14
600 K: E +3.0, F +2.2, S 0.016, C 0.007, lowest 74%, α -0.14
750 K: E +3.1, F +2.0, S 0.017, C 0.007, lowest 70%, α -0.14
900 K: E +3.2, F +1.8, S 0.019, C 0.009, lowest 66%, α -0.14
1050 K: E +3.3, F +1.5, S 0.020, C 0.012, lowest 64%, α -0.14
1200 K: E +3.5, F +1.2, S 0.022, C 0.017, lowest 61%, α -0.14
1500 K: E +4.1, F +0.6, S 0.027, C 0.030, lowest 56%, α -0.15; 1.9% has left the framework
1800 K: E +5.1, F -0.2, S 0.034, C 0.048, lowest 51%, α -0.15; 4.8% has left the framework

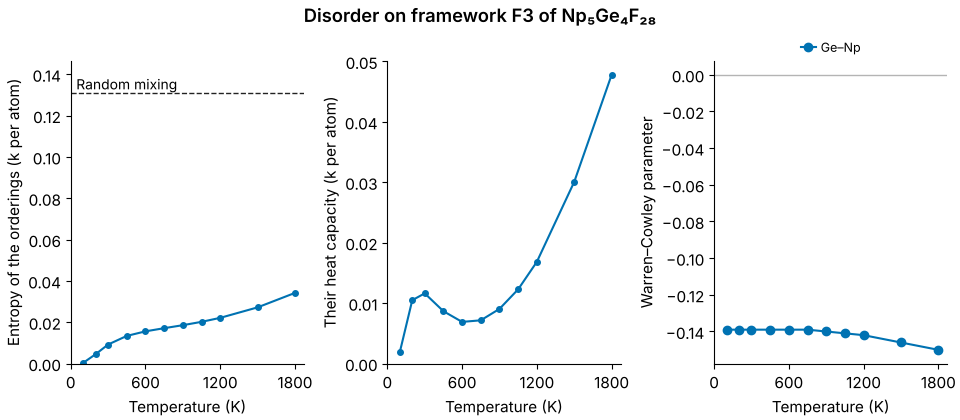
The orderings of framework F3 in equilibrium, without vibrations. Their entropy is 0.009 k per atom at 300 K and 0.019 at 900 K, against 0.131 for random mixing. A negative Warren–Cowley parameter means that unlike neighbours are commoner than by chance.

The lowest ordering of F3:
P1; a 8.531, b 8.904, c 9.052, α 91.9, β 95.8, γ 97.8
Np 0.709 0.979 0.087
Np 0.057 0.010 0.751
Np 0.207 0.915 0.216
Np 0.214 0.472 0.972
Np 0.677 0.480 0.000
Ge 0.762 0.265 0.490
Ge 0.860 0.720 0.429
Ge 0.229 0.334 0.461
Ge 0.496 0.897 0.650
F 0.730 0.127 0.324
F 0.545 0.950 0.875
F 0.708 0.226 0.038
F 0.719 0.823 0.303
F 0.184 0.991 0.983
F 0.534 0.095 0.592
F 0.215 0.412 0.193
F 0.215 0.528 0.752
F 0.201 0.710 0.072
F 0.097 0.245 0.878
F 0.001 0.328 0.429
F 0.325 0.836 0.408
F 0.425 0.336 0.972
F 0.464 0.613 0.010
F 0.199 0.194 0.617
F 0.460 0.966 0.164
F 0.859 0.016 0.896
F 0.943 0.483 0.983
F 0.753 0.742 0.018
F 0.968 0.782 0.756
F 0.966 0.002 0.183
F 0.860 0.134 0.622
F 0.706 0.490 0.233
F 0.653 0.468 0.772
F 0.244 0.146 0.335
F 0.283 0.919 0.697
F 0.990 0.914 0.499
F 0.009 0.722 0.283
Np has 7 or 8 F at 2.06–2.46 Å; Ge has 3 F at 1.85–2.17 Å.
Volume 18.30 Å³/atom. Energy +2.6 meV/atom.

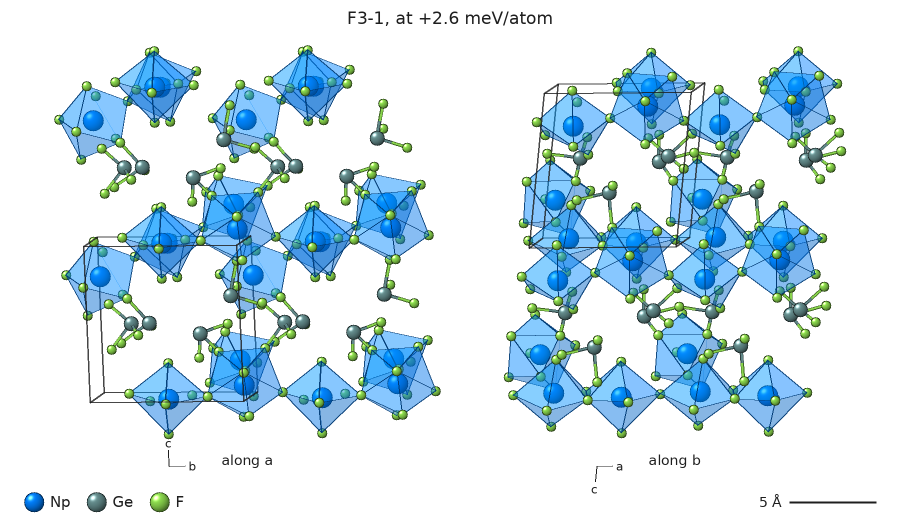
F3-1, at +2.6 meV/atom, seen along a (left) and along b (right), with its conventional cell outlined. Polyhedra are drawn round Np.

The special quasirandom structure of F3, relaxed:
P1; a 8.051, b 9.084, c 9.225, α 87.7, β 87.3, γ 85.6
Np 0.559 0.716 0.858
Np 0.597 0.323 0.147
Np 0.208 0.062 0.996
Np 0.766 0.844 0.201
Np 0.077 0.420 0.307
Ge 0.395 0.199 0.614
Ge 0.286 0.820 0.477
Ge 0.874 0.008 0.615
Ge 0.116 0.519 0.865
F 0.623 0.147 0.579
F 0.094 0.853 0.609
F 0.159 0.311 0.867
F 0.431 0.771 0.640
F 0.997 0.935 0.116
F 0.338 0.033 0.498
F 0.790 0.395 0.288
F 0.367 0.354 0.295
F 0.931 0.651 0.278
F 0.078 0.232 0.156
F 0.528 0.548 0.058
F 0.569 0.744 0.305
F 0.042 0.261 0.474
F 0.160 0.548 0.471
F 0.424 0.228 0.013
F 0.829 0.914 0.424
F 0.027 0.050 0.840
F 0.151 0.517 0.080
F 0.742 0.866 0.726
F 0.303 0.827 0.937
F 0.779 0.306 0.984
F 0.388 0.066 0.783
F 0.702 0.556 0.750
F 0.349 0.546 0.826
F 0.675 0.095 0.221
F 0.318 0.001 0.191
F 0.592 0.908 0.014
F 0.793 0.693 0.008
Np has 6 to 8 F at 2.05–2.41 Å; Ge has 3 or 4 F at 1.87–2.33 Å.
Volume 18.15 Å³/atom. Energy +19.9 meV/atom.

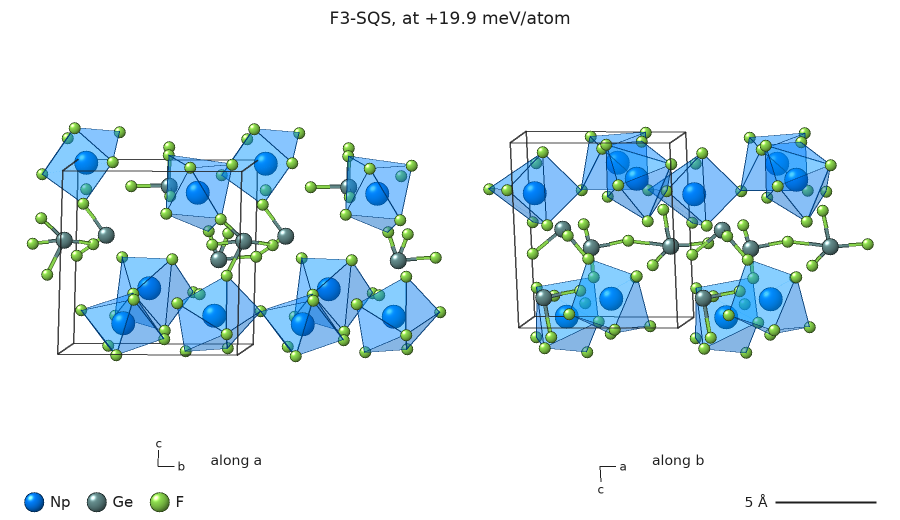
F3-SQS, at +19.9 meV/atom, seen along a (left) and along b (right), with its conventional cell outlined. Polyhedra are drawn round Np.

## Competing phases

49 phases of these elements were relaxed in the same potential. They are known or predicted structures, some with an element swapped. The lowest mixture of them with the composition Np5Ge4F28, by shares of the atoms, with formation energies in eV per atom:
0.6757 of NpF4 (C2/c), -3.5011
0.3243 of GeF2 (P21), -2.0893
The mixture's formation energy is -3.0432 and that of the lowest state of Np5Ge4F28 is -3.0230 eV per atom, so the crystal lies 20.2 meV/atom above the mixture at 0 K, without zero-point energy. At 0 K in this potential, Np5Ge4F28 is unstable against decomposition into NpF4 and GeF2. A competing phase that the list lacks would raise that height.

Other phases, with the space group that each started in, its formation energy in eV per atom and its height in meV per atom above that mixture's plane, which isn't unique, as the mixture has fewer phases than elements:
Ge (Fd-3m) 0.000, 0
GeF2 (P41212) -2.089, 0
GeF2 (P212121) -2.089, +1
Ge (P63/mmc) 0.001, +2
Ge (P63/mmc) 0.004, +4
Ge7F16 (Cc) -2.157, +24
Ge5F12 (P21/c) -2.182, +31
Ge3F8 (P21/c) -2.222, +57
GeF3 (Fm-3m) -2.257, +93
Np2F9 (I-43m) -3.355, +113
NpF3 (P-3c1) -3.479, +114
NpF3 (P63cm) -3.478, +115
GeF3 (P-1) -2.228, +122
NpF3 (P63/mmc) -3.461, +132
GeF3 (P42/mcm) -2.201, +149
NpF5 (I4/m) -3.289, +151
NpF5 (I-42d) -3.260, +180
GeF4 (I-43m) -2.316, +191
GeF4 (Cmce) -2.282, +225
GeF4 (I4/mmm) -2.261, +246
NpF6 (Pnma) -3.089, +307
NpF6 (Pnma) -3.088, +308
NpGe3 (Pm-3m) -0.234, +1009
NpGe2 (Cmmm) -0.224, +1432
NpGe2 (Cmcm) -0.157, +1499
NpGe2 (I41/amd) -0.096, +1561
Np4Ge7 (C2221) -0.172, +1635
Np3Ge5 (Fdd2) -0.174, +1690
NpGe (Cmcm) -0.139, +2345
NpGe (Pnma) -0.127, +2358
Np5Ge4 (Pnma) -0.177, +2584
Np5Ge4 (P63/mcm) -0.149, +2612
Np4Ge3 (I-43d) -0.089, +2751
Np3Ge2 (P4/mbm) -0.009, +2973
Np5Ge3 (I4/mcm) -0.051, +3055
Np2Ge (C2/m) -0.257, +3056
F2 (C2/m) 0.000, +3134
F2 (C2/c) 0.003, +3137
F2 (Cmce) 0.003, +3137
Np3Ge (Cmcm) -0.083, +3644
Np3Ge (P42/n) -0.080, +3647
Np (Pnma) 0.000, +4970
Np (P4/nmm) 0.028, +4997
Np (Im-3m) 0.372, +5342

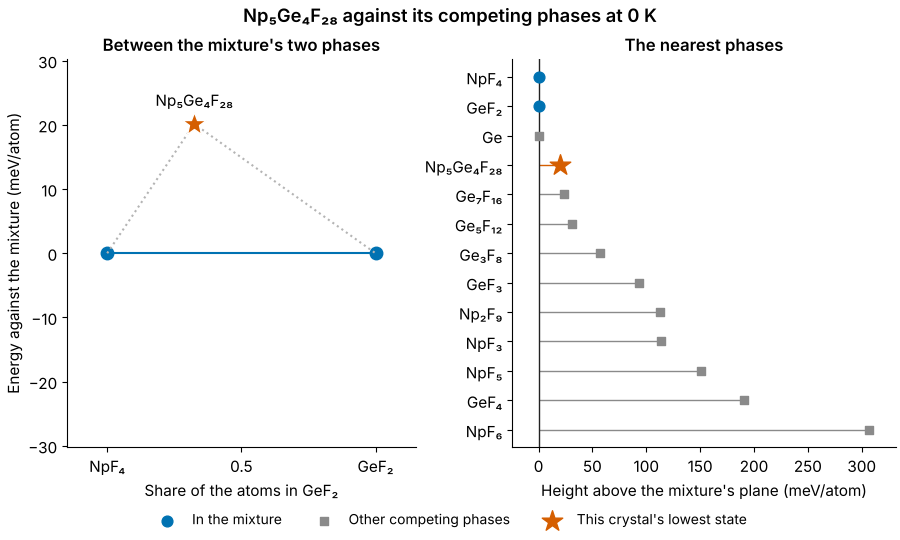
At 0 K the lowest state of Np5Ge4F28 lies 20.2 meV/atom above the lowest mixture of the competing phases that were tried, which by shares of the atoms is 68% NpF4 and 32% GeF2. On the right, the lowest form of each nearby phase is set against a plane through the mixture's energies. With fewer phases than elements that plane isn't unique, so the other phases' heights depend on its choice.

## The polymorphs against temperature

A polymorph is one ordered structure, or one framework with all its orderings, and states of nearly the same structure count as one. Its free energy is its static energy, with the free energy of its own orderings if it has any, plus harmonic vibrations, which for a framework are interpolated between those of up to three orderings. The symmetry copies of a framework's lowest ordering don't count as entropy in it, though some may remain where its symmetry wasn't found. Polymorphs don't mix: at each temperature the crystal takes the one of lowest free energy. The harmonic estimate flatters floppy frameworks, above all when hot, and knows nothing of melting. Orderings are worked out for only a few frameworks at most, so any other polymorph has no entropy of mixing, and its free energy is an upper bound.

The polymorphs in order of free energy at 300 K, with the space group (at a tolerance of its own, so it can differ from the other tables') and the volume in Å³/atom of the lowest state, and the energy in meV per atom above the products: static, and then the free energy at 100, 300, 600 and 900 K:
F1, P1, 17.85: +20.2; +19.1, +17.3, +28.3, +52.1 (orderings of one framework)
S4, P1, 17.26: +21.2; +20.8, +19.7, +30.4, +53.7 (orderings of one framework, which takes in F3)
S3, P1, 17.25: +21.2; +21.1, +20.4, +33.3, +59.0
S9, P1, 18.14: +22.2; +22.2, +21.0, +33.2, +58.3
S11, P1, 17.19: +22.7; +22.3, +21.2, +33.3, +58.3
F2, P1, 17.54: +22.3; +22.3, +21.2, +33.5, +58.6 (orderings of one framework)
S23, P1, 17.94: +24.0; +23.4, +21.6, +32.7, +56.8
S26, P1, 17.61: +24.1; +23.5, +22.2, +34.0, +58.6
S31, P1, 17.38: +24.5; +24.1, +22.5, +34.1, +58.5
S29, P1, 17.46: +24.2; +24.0, +22.8, +34.9, +59.9
S52, P1, 18.08: +26.1; +25.3, +23.1, +33.6, +57.1
S45, P1, 18.46: +25.3; +25.0, +23.1, +34.4, +58.5
S41, P1, 17.52: +25.2; +24.9, +23.6, +35.6, +60.6
S62, P1, 17.95: +27.1; +26.1, +23.8, +34.0, +57.2
S27, P1, 17.29: +24.1; +24.6, +24.1, +37.4, +63.6
S59, P1, 16.08: +26.8; +26.3, +24.6, +35.9, +60.2
S109, P1, 18.19: +29.4; +28.2, +25.4, +35.0, +57.5
S159, P1, 18.12: +31.2; +29.7, +26.5, +35.5, +57.3
S298, P1, 19.75: +35.1; +33.6, +29.6, +37.5, +58.4
S169, P1, 19.49: +31.4; +31.8, +30.3, +42.4, +67.5
S336, P1, 20.34: +36.0; +34.4, +30.3, +38.1, +58.8
S559, P1, 16.45: +46.1; +47.2, +48.1, +63.5, +91.9 (vibrations borrowed from the most alike state)

Would Np5Ge4F28 split into other compounds? At each temperature in K, its lowest polymorph, that polymorph's free energy in meV per atom above the products', so that it splits where this is positive, and the reaction:
0 (static): S1, +20.2; Np5Ge4F28 → 5 NpF4 + 4 GeF2
100: F1, +19.1; Np5Ge4F28 → 5 NpF4 + 4 GeF2
200: F1, +18.2; Np5Ge4F28 → 5 NpF4 + 4 GeF2
300: F1, +17.3; Np5Ge4F28 → 5 NpF4 + 4 GeF2
450: F1, +16.0; Np5Ge4F28 → 5 NpF4 + 4 GeF2
600: F1, +28.3; Np5Ge4F28 → 5 NpF4 + 2 Ge2F4 (gas)
750: F1, +40.4; Np5Ge4F28 → 5 NpF4 + 2 Ge2F4 (gas)
900: F1, +52.1; Np5Ge4F28 → 5 NpF4 + 2 Ge2F4 (gas)

In this potential, at 100, 200, 300 and 450 K Np5Ge4F28 is unstable, and would split into GeF2 and NpF4; at 600, 750 and 900 K it is unstable, and would split into NpF4 and Ge2F4 gas. The products are the lowest mixture of the competing phases at each temperature, as ordered harmonic solids or ideal gases at 1 bar. There are no liquids, so a temperature at which a gas appears is rough. They form no solid solutions, which flatters a hot crystal. Nothing here says how fast it would split. NpF4 and GeF2 had over 1% of imaginary modes in a small supercell, which were counted as real, so the products' free energy is rough.

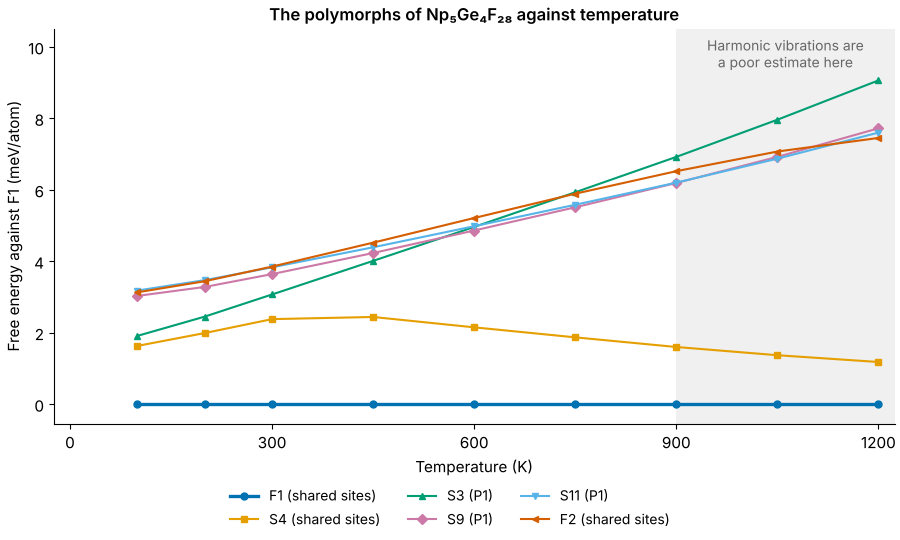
The free energies of the 6 polymorphs that come nearest to the lowest at some temperature up to 900 K, each with harmonic vibrations and any orderings of its own. The lowest is F1 from 100 to 900 K. The next is S4 at 300 K, 2.4 meV/atom higher, and S4 at 900 K, 1.6 meV/atom higher.

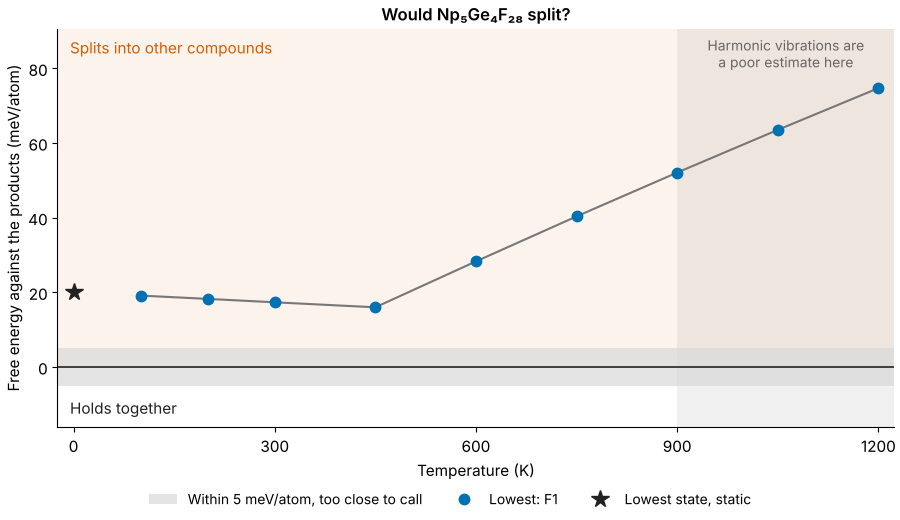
The free energy of the lowest polymorph against the lowest products at each temperature, in the learned potential with harmonic vibrations on both sides. It lies at +17.3 meV/atom at 300 K and +52.1 at 900 K. The products are GeF2 and NpF4 at 300 K, and NpF4 and Ge2F4 gas at 900 K. They form no solid solutions, and nothing is allowed to melt.
